# The statistical mechanics of CrGaPRu3O9

The nominal charges in CrGaPRu3O9 are Cr +3, Ga +3, P +3, Ru +3 and O -2. This works out the orderings within each of its polymorphs, which polymorph is lowest at each temperature, and whether it would split into other compounds. These energies come from a learned interatomic potential, not from DFT, and are for static structures at zero pressure. Heights are in meV per atom above the lowest state that the search found. A structure is given by its space group, its conventional cell in Å and degrees, and one atom of each site, with its Wyckoff position and fractional coordinates. Wave vectors and meshes refer to the primitive cell that was calculated, which isn't always the one printed. An atom's neighbours are those within 1.2 times the distance of its nearest, with each distance scaled by the two atoms' covalent radii, and any within the sum of those radii.

## Exchanges

The energy in eV to exchange two atoms and relax, from the cheapest to the dearest exchange tried:
In S1, in a cell of 60 atoms: P with Cr, 2.47 to 3.38; P with Ga, 3.72 to 3.99; P with Ru, 3.34 to 5.77; Cr with Ga, 0.26; Cr with Ru, 0.96 to 1.18; Ga with Ru, 1.12 to 1.26.
In S6, in a cell of 60 atoms: P with Cr, 1.60 to 5.76; P with Ga, 1.14 to 4.23; P with Ru, 3.18 to 5.39; Cr with Ga, -0.11 to 0.22; Cr with Ru, 0.48 to 1.31; Ga with Ru, 0.52 to 1.69.
In S21, in a cell of 60 atoms: P with Cr, 3.40 to 5.97; P with Ga, 2.23 to 3.12; P with Ru, 3.01 to 4.55; Cr with Ga, 0.22 to 0.32; Cr with Ru, 0.03 to 1.24; Ga with Ru, 0.59 to 1.64.
In S4006, in a cell of 60 atoms: P with Cr, -2.23 to 2.32; P with Ga, -0.19 to 2.46; P with Ru, -1.45 to 2.28; Cr with Ga, -0.32 to 0.46; Cr with Ru, -0.97 to 0.54; Ga with Ru, -3.42 to 0.65.

## Framework F1

Framework F1 was taken from state S1. In its cell of 60 atoms, P, Cr and Ga share sites, which gives 34650 arrangements. With the shared sites taken as alike it has space group P-1, and 4 symmetry operations map the cell on itself. 1061 distinct ones were relaxed. A lattice cluster expansion proposed most of them, by importance sampling, but every energy is the potential's own.

At 300 K, kT = 0.02585 eV. For F1, the 10 largest terms g exp(−ΔE/kT), with ΔE in eV for the cell of 60 atoms above its lowest ordering, and g the number of arrangements that an ordering stands for:
1 × exp(−0.0000/0.02585) = 1
4 × exp(−0.2561/0.02585) = 0.0001991
4 × exp(−0.2567/0.02585) = 0.000195
4 × exp(−0.2578/0.02585) = 0.0001866
4 × exp(−0.2591/0.02585) = 0.0001773
2 × exp(−0.4046/0.02585) = 3.187e-07
4 × exp(−0.4271/0.02585) = 2.676e-07
2 × exp(−0.4144/0.02585) = 2.183e-07
4 × exp(−0.4633/0.02585) = 6.601e-08
4 × exp(−0.4655/0.02585) = 6.058e-08
The other 1051 orderings add 1.324e-07.
Z = 1.001, so F = −kT ln Z = 0.0000 eV for the cell, or 0.00 meV/atom. The mean ΔE is 0.0002 eV, so S = ln Z + ⟨ΔE⟩/kT = 0.001 + 0.008 = 0.008 k for the cell, against ln 34650 = 10.453 k for a random arrangement.

At 900 K, kT = 0.07756 eV. For F1, the 10 largest terms g exp(−ΔE/kT), with ΔE in eV for the cell of 60 atoms above its lowest ordering, and g the number of arrangements that an ordering stands for:
1 × exp(−0.0000/0.07756) = 1
4 × exp(−0.2561/0.07756) = 0.1471
4 × exp(−0.2567/0.07756) = 0.1461
4 × exp(−0.2578/0.07756) = 0.144
4 × exp(−0.2591/0.07756) = 0.1416
4 × exp(−0.4271/0.07756) = 0.01624
2 × exp(−0.4046/0.07756) = 0.01084
4 × exp(−0.4633/0.07756) = 0.01018
4 × exp(−0.4655/0.07756) = 0.009897
4 × exp(−0.4676/0.07756) = 0.009625
The other 1051 orderings add 0.03917.
Z = 1.675, so F = −kT ln Z = -0.0400 eV for the cell, or -0.67 meV/atom. The mean ΔE is 0.1155 eV, so S = ln Z + ⟨ΔE⟩/kT = 0.516 + 1.489 = 2.005 k for the cell, against ln 34650 = 10.453 k for a random arrangement.

For F1 against temperature: the mean energy and the free energy of the arrangements (meV/atom above the lowest state, without vibrations), their entropy and heat capacity (k per atom), the lowest ordering's share, and the Warren–Cowley parameters of nearest shared sites (P-Cr, P-Ga, Cr-Ga), which are negative where unlike neighbours are commoner than by chance. Where the atoms' sizes differ much, that shell can miss the longer bonds, and since the parameters are normalised by the overall composition they can then pass their usual bounds. An ordering's symmetry copies count as arrangements here. A random arrangement's entropy is 0.174 k per atom.
100 K: E 0.0, F 0.0, S 0.000, C 0.000, lowest 100%, α -0.29 1.00 1.00
200 K: E 0.0, F 0.0, S 0.000, C 0.000, lowest 100%, α -0.29 1.00 1.00
300 K: E 0.0, F 0.0, S 0.000, C 0.001, lowest 100%, α -0.28 1.00 1.00
450 K: E +0.1, F 0.0, S 0.003, C 0.015, lowest 98%, α -0.28 0.99 0.97
600 K: E +0.5, F -0.1, S 0.011, C 0.042, lowest 90%, α -0.25 0.96 0.87
750 K: E +1.1, F -0.3, S 0.022, C 0.060, lowest 75%, α -0.20 0.91 0.68
900 K: E +1.9, F -0.7, S 0.033, C 0.061, lowest 60%, α -0.14 0.85 0.47
1050 K: E +2.7, F -1.2, S 0.042, C 0.053, lowest 46%, α -0.08 0.79 0.28
1200 K: E +3.3, F -1.8, S 0.049, C 0.044, lowest 36%, α -0.03 0.74 0.13
1500 K: E +4.2, F -3.1, S 0.057, C 0.029, lowest 23%, α 0.05 0.66 -0.07
1800 K: E +4.9, F -4.7, S 0.061, C 0.020, lowest 16%, α 0.10 0.61 -0.18

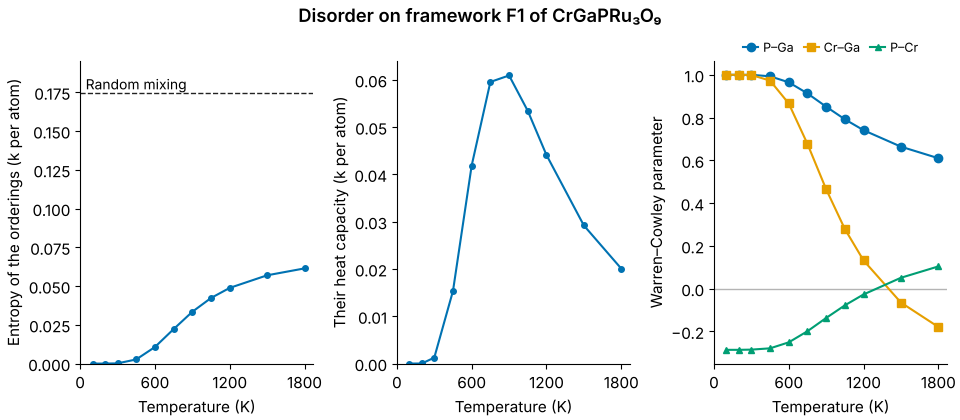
The orderings of framework F1 in equilibrium, without vibrations. Their entropy is 0.000 k per atom at 300 K and 0.033 at 900 K, against 0.174 for random mixing. A negative Warren–Cowley parameter means that unlike neighbours are commoner than by chance.

The lowest ordering of F1:
P-1; a 5.731, b 6.973, c 8.727, α 69.0, β 80.1, γ 66.9
Cr 2i 0.761 0.498 0.494
Ga 2i 0.252 0.004 0.492
P 2i 0.499 0.567 0.163
Ru 2i 0.053 0.005 0.176
Ru 2i 0.383 0.012 0.824
Ru 2i 0.852 0.497 0.861
O 2i 0.524 0.522 0.347
O 2i 0.043 0.508 0.355
O 2i 0.605 0.830 0.430
O 2i 0.721 0.162 0.265
O 2i 0.255 0.158 0.240
O 2i 0.095 0.836 0.433
O 2i 0.777 0.513 0.090
O 2i 0.961 0.828 0.077
O 2i 0.586 0.158 0.910
Cr has 6 O at 1.85–2.03 Å; Ga has 6 O at 1.96–2.07 Å; P has 3 O at 1.54–1.67 Å; Ru has 5 or 6 O at 1.88–2.21 Å; P–Ru contacts of 2.28 Å; Ru–Ru contacts of 2.55 Å.
Volume 9.98 Å³/atom. Energy 0.0 meV/atom.

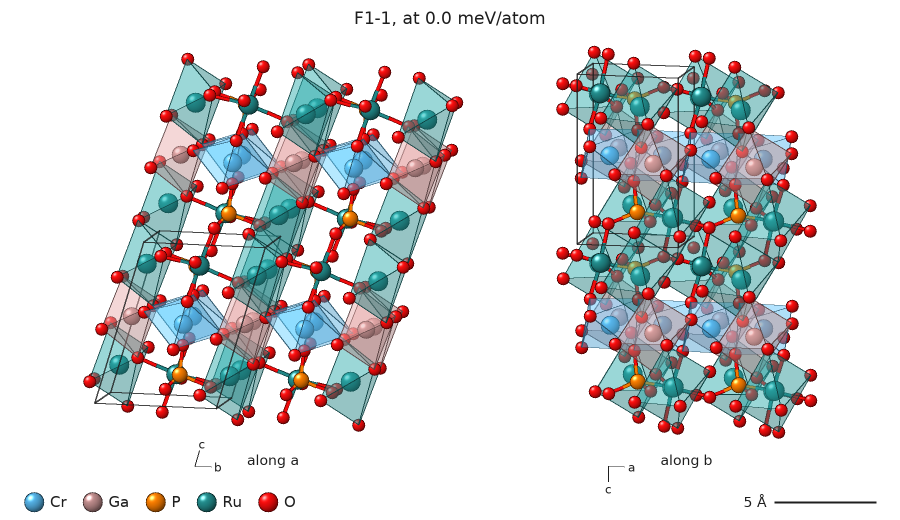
F1-1, at 0.0 meV/atom, seen along a (left) and along b (right), with its conventional cell outlined. Polyhedra are drawn round Cr, Ga and Ru where four to nine neighbours enclose it.

The special quasirandom structure of F1, relaxed:
P1; a 7.130, b 8.701, c 10.588, α 71.7, β 77.4, γ 76.7
Cr 0.880 0.495 0.131
Cr 0.116 0.499 0.377
Cr 0.989 0.812 0.489
Cr 0.379 0.508 0.120
Ga 0.143 0.506 0.875
Ga 0.516 0.152 0.019
Ga 0.624 0.512 0.363
Ga 0.498 0.843 0.980
P 0.037 0.163 0.536
P 0.899 0.473 0.659
P 0.389 0.508 0.610
P 0.672 0.491 0.890
Ru 0.973 0.170 0.034
Ru 0.029 0.826 0.969
Ru 0.814 0.829 0.202
Ru 0.187 0.170 0.804
Ru 0.830 0.845 0.673
Ru 0.179 0.153 0.328
Ru 0.471 0.180 0.531
Ru 0.527 0.829 0.464
Ru 0.303 0.826 0.698
Ru 0.689 0.173 0.303
Ru 0.313 0.859 0.193
Ru 0.690 0.145 0.804
O 0.964 0.342 0.563
O 0.250 0.367 0.268
O 0.090 0.427 0.723
O 0.706 0.278 0.441
O 0.953 0.245 0.208
O 0.345 0.445 0.486
O 0.769 0.614 0.738
O 0.939 0.605 0.520
O 0.264 0.703 0.553
O 0.886 0.564 0.287
O 0.598 0.552 0.541
O 0.045 0.749 0.797
O 0.876 0.074 0.625
O 0.136 0.935 0.363
O 0.934 0.076 0.890
O 0.068 0.923 0.111
O 0.782 0.909 0.376
O 0.212 0.090 0.632
O 0.530 0.375 0.990
O 0.747 0.369 0.778
O 0.616 0.438 0.211
O 0.216 0.268 0.944
O 0.447 0.279 0.692
O 0.863 0.437 0.961
O 0.257 0.640 0.237
O 0.539 0.638 0.938
O 0.785 0.734 0.058
O 0.378 0.548 0.753
O 0.137 0.566 0.033
O 0.547 0.756 0.295
O 0.338 0.087 0.164
O 0.658 0.929 0.829
O 0.438 0.078 0.393
O 0.563 0.925 0.607
O 0.279 0.914 0.863
O 0.726 0.083 0.136
Cr has 3 to 6 O at 1.74–2.14 Å (uncounted ones from 2.13); Ga has 3 or 6 O at 1.80–2.22 Å (uncounted ones from 2.26); P has 3 or 5 O at 1.52–1.90 Å; Ru has 5 or 6 O at 1.88–2.27 Å; P–Ru contacts of 2.23 Å; Cr–Ru contacts of 2.10 Å; Ga–Ru contacts of 2.36–2.39 Å; Ru–Ru contacts of 2.58–2.64 Å.
Volume 9.99 Å³/atom. Energy +149.7 meV/atom.

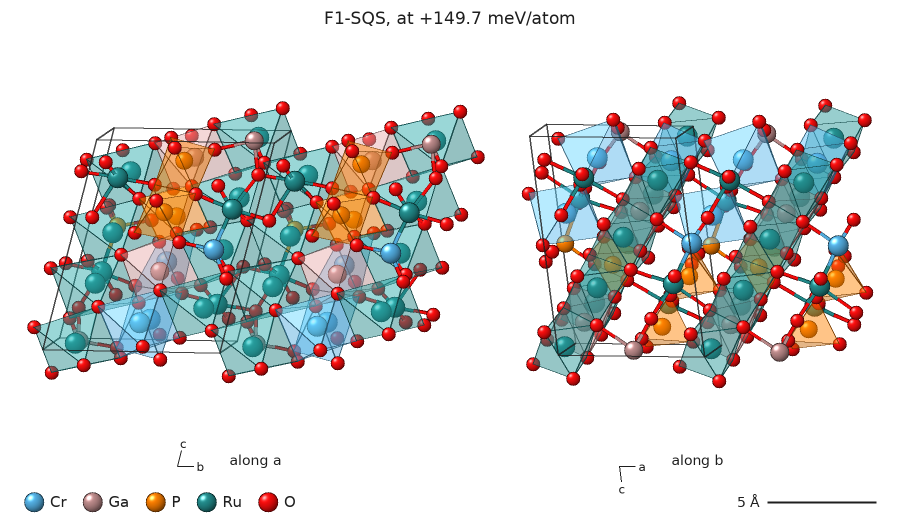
F1-SQS, at +149.7 meV/atom, seen along a (left) and along b (right), with its conventional cell outlined. Polyhedra are drawn round Cr, Ga, P and Ru where four to nine neighbours enclose it.

## Framework F2

Framework F2 was taken from state S6. In its cell of 60 atoms, P, Cr, Ga and Ru share sites, which gives 93699005400 arrangements. With the shared sites taken as alike it has space group P1, and 2 symmetry operations map the cell on itself. 827 distinct ones were relaxed. A lattice cluster expansion proposed most of them, by importance sampling, but every energy is the potential's own. In 83 the atoms left the framework as they relaxed.

At 300 K, kT = 0.02585 eV. For F2, the 10 largest terms g exp(−ΔE/kT), with ΔE in eV for the cell of 60 atoms above its lowest ordering, and g the number of arrangements that an ordering stands for:
8.413 × exp(−0.0000/0.02585) = 8.413
2 × exp(−0.0086/0.02585) = 1.432
2 × exp(−0.0532/0.02585) = 0.2553
3.736 × exp(−0.0778/0.02585) = 0.1841
7.312 × exp(−0.1393/0.02585) = 0.03339
1.366 × exp(−0.1067/0.02585) = 0.022
2 × exp(−0.1181/0.02585) = 0.02077
1 × exp(−0.1064/0.02585) = 0.01629
2 × exp(−0.1297/0.02585) = 0.01327
0.7468 × exp(−0.1104/0.02585) = 0.01044
The other 817 orderings add 0.04993.
Z = 10.45, so F = −kT ln Z = -0.0607 eV for the cell, or -1.01 meV/atom. The mean ΔE is 0.0060 eV, so S = ln Z + ⟨ΔE⟩/kT = 2.347 + 0.233 = 2.579 k for the cell, against ln 93699005400 = 25.264 k for a random arrangement.

At 900 K, kT = 0.07756 eV. For F2, the 10 largest terms g exp(−ΔE/kT), with ΔE in eV for the cell of 60 atoms above its lowest ordering, and g the number of arrangements that an ordering stands for:
8.413 × exp(−0.0000/0.07756) = 8.413
2 × exp(−0.0086/0.07756) = 1.789
3.736 × exp(−0.0778/0.07756) = 1.37
21.25 × exp(−0.2199/0.07756) = 1.247
7.312 × exp(−0.1393/0.07756) = 1.213
2 × exp(−0.0532/0.07756) = 1.007
2 × exp(−0.1181/0.07756) = 0.4363
143.9 × exp(−0.4512/0.07756) = 0.428
5.216 × exp(−0.1979/0.07756) = 0.4067
2 × exp(−0.1297/0.07756) = 0.3758
The other 817 orderings add 5.165.
Z = 21.85, so F = −kT ln Z = -0.2392 eV for the cell, or -3.99 meV/atom. The mean ΔE is 0.0956 eV, so S = ln Z + ⟨ΔE⟩/kT = 3.084 + 1.233 = 4.317 k for the cell, against ln 93699005400 = 25.264 k for a random arrangement.

For F2 against temperature: the mean energy and the free energy of the arrangements (meV/atom above the lowest state, without vibrations), their entropy and heat capacity (k per atom), the lowest ordering's share, and the Warren–Cowley parameters of nearest shared sites (P-Cr, P-Ga, P-Ru, Cr-Ga, Cr-Ru, Ga-Ru), which are negative where unlike neighbours are commoner than by chance. Where the atoms' sizes differ much, that shell can miss the longer bonds, and since the parameters are normalised by the overall composition they can then pass their usual bounds. An ordering's symmetry copies count as arrangements here. A random arrangement's entropy is 0.421 k per atom.
100 K: E +1.5, F +1.2, S 0.038, C 0.002, lowest 92%, α 0.56 0.53 0.28 0.56 0.40 0.27; 92% rests on samples worth 1 independent ones
200 K: E +1.6, F +0.9, S 0.040, C 0.004, lowest 86%, α 0.56 0.51 0.29 0.56 0.40 0.27; 87% rests on samples worth 1 independent ones
300 K: E +1.6, F +0.5, S 0.043, C 0.011, lowest 81%, α 0.56 0.49 0.29 0.55 0.39 0.27; 83% rests on samples worth 1 independent ones
450 K: E +1.8, F -0.1, S 0.050, C 0.023, lowest 70%, α 0.55 0.47 0.30 0.55 0.39 0.26; 78% rests on samples worth 1 independent ones
600 K: E +2.2, F -0.8, S 0.058, C 0.031, lowest 58%, α 0.55 0.45 0.31 0.56 0.37 0.27; 74% rests on samples worth 2 independent ones
750 K: E +2.6, F -1.6, S 0.065, C 0.035, lowest 47%, α 0.55 0.43 0.32 0.57 0.35 0.28; 70% rests on samples worth 2 independent ones
900 K: E +3.1, F -2.5, S 0.072, C 0.039, lowest 39%, α 0.54 0.41 0.33 0.58 0.33 0.28; 69% rests on samples worth 3 independent ones
1050 K: E +3.6, F -3.4, S 0.078, C 0.043, lowest 31%, α 0.53 0.40 0.33 0.59 0.31 0.28; 68% rests on samples worth 4 independent ones
1200 K: E +4.2, F -4.5, S 0.084, C 0.047, lowest 26%, α 0.53 0.39 0.34 0.59 0.29 0.27; 68% rests on samples worth 6 independent ones
1500 K: E +5.6, F -6.8, S 0.096, C 0.059, lowest 18%, α 0.50 0.40 0.34 0.58 0.26 0.25; 71% rests on samples worth 9 independent ones
1800 K: E +7.4, F -9.5, S 0.109, C 0.091, lowest 12%, α 0.48 0.42 0.34 0.58 0.23 0.20; 75% rests on samples worth 12 independent ones

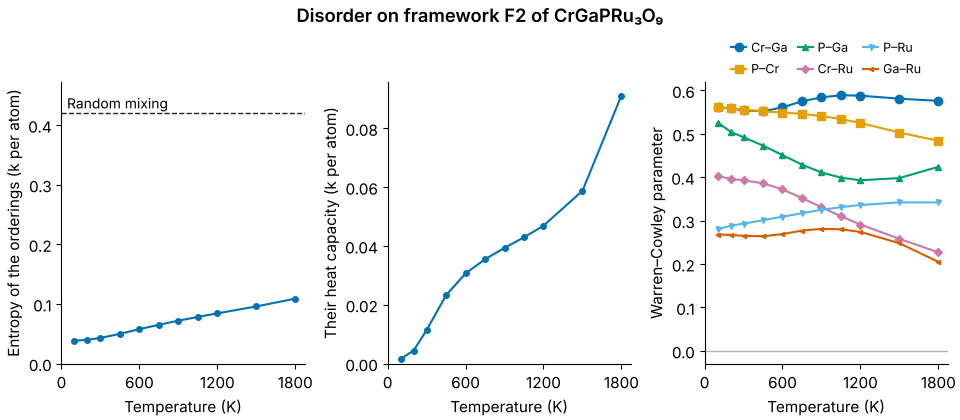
The orderings of framework F2 in equilibrium, without vibrations. Their entropy is 0.043 k per atom at 300 K and 0.072 at 900 K, against 0.421 for random mixing. A negative Warren–Cowley parameter means that unlike neighbours are commoner than by chance.

The lowest ordering of F2:
P1; a 8.571, b 8.945, c 9.097, α 93.0, β 100.1, γ 110.8
Cr 0.063 0.259 0.780
Cr 0.062 0.754 0.289
Cr 0.022 0.637 0.647
Cr 0.349 0.646 0.526
Ga 0.056 0.005 0.507
Ga 0.976 0.141 0.117
Ga 0.374 0.162 0.031
Ga 0.056 0.519 0.995
P 0.375 0.945 0.750
P 0.952 0.389 0.354
P 0.376 0.441 0.240
P 0.943 0.892 0.860
Ru 0.653 0.285 0.565
Ru 0.396 0.032 0.418
Ru 0.690 0.512 0.087
Ru 0.694 0.262 0.844
Ru 0.653 0.542 0.792
Ru 0.393 0.286 0.668
Ru 0.648 0.778 0.066
Ru 0.394 0.537 0.913
Ru 0.681 0.006 0.586
Ru 0.688 0.754 0.349
Ru 0.650 0.036 0.306
Ru 0.391 0.785 0.169
O 0.827 0.495 0.931
O 0.834 0.235 0.690
O 0.757 0.794 0.871
O 0.316 0.037 0.621
O 0.289 0.769 0.681
O 0.303 0.288 0.870
O 0.071 0.497 0.499
O 0.936 0.504 0.237
O 0.976 0.284 0.975
O 0.600 0.278 0.026
O 0.780 0.521 0.630
O 0.572 0.009 0.770
O 0.436 0.270 0.457
O 0.423 0.525 0.692
O 0.318 0.989 0.886
O 0.142 0.988 0.332
O 0.136 0.218 0.597
O 0.023 0.269 0.297
O 0.825 0.984 0.438
O 0.834 0.739 0.196
O 0.772 0.292 0.379
O 0.313 0.536 0.115
O 0.294 0.265 0.170
O 0.300 0.781 0.373
O 0.045 0.997 0.011
O 0.941 0.010 0.741
O 0.982 0.772 0.492
O 0.582 0.770 0.525
O 0.753 0.019 0.124
O 0.573 0.507 0.267
O 0.434 0.774 0.958
O 0.424 0.025 0.197
O 0.322 0.480 0.378
O 0.130 0.500 0.814
O 0.137 0.721 0.102
O 0.020 0.775 0.813
Cr has 6 O at 1.87–2.27 Å; Ga has 4 or 5 O at 1.84–2.20 Å (uncounted ones from 2.23); P has 4 O at 1.48–1.59 Å; Ru has 4 or 5 O at 1.90–2.32 Å (uncounted ones from 2.41); Ru–Ru contacts of 2.53–2.74 Å.
Volume 10.62 Å³/atom. Energy +1.5 meV/atom.

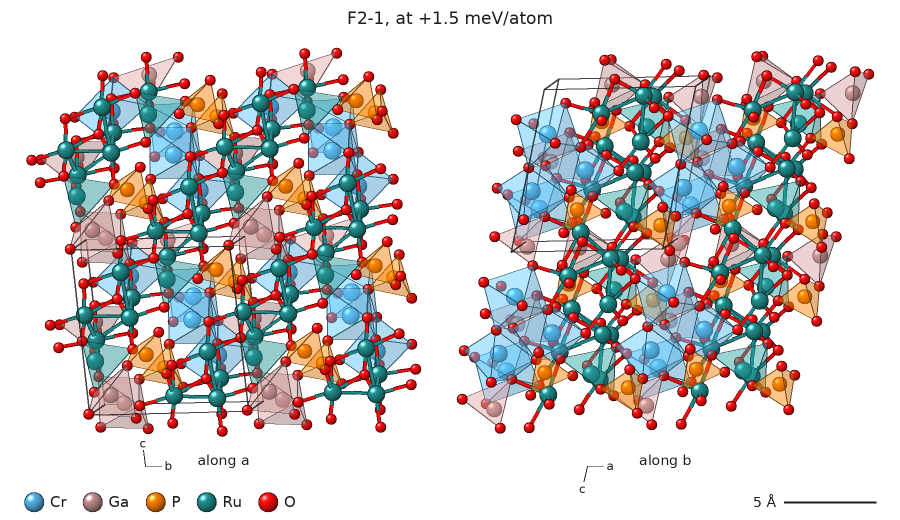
F2-1, at +1.5 meV/atom, seen along a (left) and along b (right), with its conventional cell outlined. Polyhedra are drawn round Cr, Ga, P and Ru where four to nine neighbours enclose it.

The special quasirandom structure of F2, relaxed:
P1; a 8.276, b 9.114, c 9.316, α 84.5, β 72.1, γ 73.1
Cr 0.327 0.859 0.230
Cr 0.286 0.746 0.614
Cr 0.668 0.041 0.149
Cr 0.989 0.995 0.497
Ga 0.334 0.075 0.461
Ga 0.964 0.253 0.697
Ga 0.959 0.638 0.639
Ga 0.309 0.239 0.107
P 0.921 0.765 0.291
P 0.311 0.526 0.336
P 0.608 0.390 0.966
P 0.896 0.507 0.013
Ru 0.623 0.774 0.915
Ru 0.990 0.138 0.144
Ru 0.985 0.389 0.389
Ru 0.600 0.680 0.301
Ru 0.335 0.077 0.786
Ru 0.606 0.927 0.537
Ru 0.352 0.597 0.978
Ru 0.583 0.261 0.461
Ru 0.311 0.354 0.755
Ru 0.641 0.528 0.645
Ru 0.995 0.885 0.877
Ru 0.619 0.150 0.770
O 0.242 0.896 0.456
O 0.276 0.654 0.218
O 0.234 0.905 0.761
O 0.706 0.636 0.076
O 0.700 0.692 0.718
O 0.703 0.867 0.299
O 0.923 0.457 0.600
O 0.078 0.181 0.494
O 0.067 0.989 0.280
O 0.404 0.064 0.237
O 0.211 0.597 0.493
O 0.383 0.810 0.013
O 0.509 0.479 0.321
O 0.539 0.718 0.520
O 0.728 0.906 0.975
O 0.783 0.366 0.009
O 0.885 0.601 0.314
O 0.062 0.288 0.209
O 0.275 0.406 0.969
O 0.120 0.249 0.799
O 0.251 0.394 0.299
O 0.719 0.091 0.551
O 0.730 0.175 0.265
O 0.696 0.345 0.785
O 0.908 0.019 0.046
O 0.101 0.723 0.978
O 0.958 0.547 0.845
O 0.382 0.562 0.744
O 0.240 0.102 0.010
O 0.337 0.315 0.542
O 0.567 0.948 0.764
O 0.567 0.225 0.016
O 0.736 0.384 0.471
O 0.900 0.802 0.468
O 0.895 0.068 0.739
O 0.035 0.787 0.687
Cr has 5 or 6 O at 1.88–2.24 Å; Ga has 3 to 6 O at 1.80–2.23 Å; P has 3 or 4 O at 1.53–1.81 Å; Ru has 4 to 6 O at 1.82–2.33 Å (uncounted ones from 2.30); P–Ru contacts of 2.37 Å; Cr–Ru contacts of 2.60 Å; Ga–Ru contacts of 2.53 Å; Ru–Ru contacts of 2.47–2.72 Å.
Volume 10.66 Å³/atom. Energy +262.8 meV/atom.

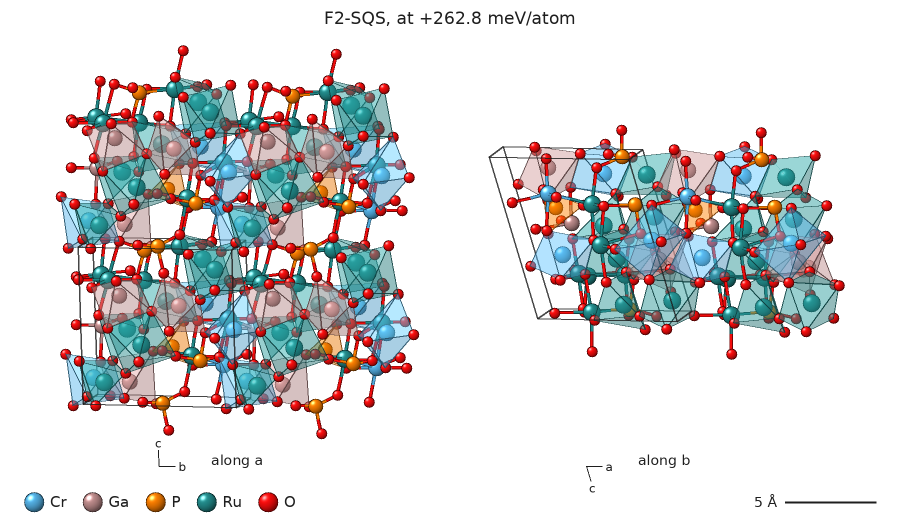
F2-SQS, at +262.8 meV/atom, seen along a (left) and along b (right), with its conventional cell outlined. Polyhedra are drawn round Cr, Ga, P and Ru where four to nine neighbours enclose it.

## Framework F3

Framework F3 was taken from state S21. In its cell of 60 atoms, P, Cr, Ga and Ru share sites, which gives 93699005400 arrangements. With the shared sites taken as alike it has space group P1, and 1 symmetry operations map the cell on itself. 1167 distinct ones were relaxed. A lattice cluster expansion proposed most of them, by importance sampling, but every energy is the potential's own. In 43 the atoms left the framework as they relaxed.

At 300 K, kT = 0.02585 eV. For F3, the 10 largest terms g exp(−ΔE/kT), with ΔE in eV for the cell of 60 atoms above its lowest ordering, and g the number of arrangements that an ordering stands for:
2.375 × exp(−0.0000/0.02585) = 2.375
1.701 × exp(−0.0050/0.02585) = 1.403
1.021 × exp(−0.0230/0.02585) = 0.4186
1.149 × exp(−0.0910/0.02585) = 0.03405
167.3 × exp(−0.2770/0.02585) = 0.003713
3.464 × exp(−0.2489/0.02585) = 0.0002283
18.01 × exp(−0.2928/0.02585) = 0.0002171
1.891 × exp(−0.2459/0.02585) = 0.00014
1.169 × exp(−0.2518/0.02585) = 6.896e-05
4.249 × exp(−0.3131/0.02585) = 2.332e-05
The other 1157 orderings add 1.927e-05.
Z = 4.235, so F = −kT ln Z = -0.0373 eV for the cell, or -0.62 meV/atom. The mean ΔE is 0.0049 eV, so S = ln Z + ⟨ΔE⟩/kT = 1.443 + 0.191 = 1.635 k for the cell, against ln 93699005400 = 25.264 k for a random arrangement.

At 900 K, kT = 0.07756 eV. For F3, the 10 largest terms g exp(−ΔE/kT), with ΔE in eV for the cell of 60 atoms above its lowest ordering, and g the number of arrangements that an ordering stands for:
167.3 × exp(−0.2770/0.07756) = 4.701
2.375 × exp(−0.0000/0.07756) = 2.375
1.701 × exp(−0.0050/0.07756) = 1.595
1.021 × exp(−0.0230/0.07756) = 0.7583
18.01 × exp(−0.2928/0.07756) = 0.4128
1.149 × exp(−0.0910/0.07756) = 0.3555
686.6 × exp(−0.5888/0.07756) = 0.3465
3.464 × exp(−0.2489/0.07756) = 0.1399
467.3 × exp(−0.6499/0.07756) = 0.1073
1.891 × exp(−0.2459/0.07756) = 0.0794
The other 1157 orderings add 0.6784.
Z = 11.55, so F = −kT ln Z = -0.1897 eV for the cell, or -3.16 meV/atom. The mean ΔE is 0.1857 eV, so S = ln Z + ⟨ΔE⟩/kT = 2.447 + 2.394 = 4.841 k for the cell, against ln 93699005400 = 25.264 k for a random arrangement.

For F3 against temperature: the mean energy and the free energy of the arrangements (meV/atom above the lowest state, without vibrations), their entropy and heat capacity (k per atom), the lowest ordering's share, and the Warren–Cowley parameters of nearest shared sites (P-Cr, P-Ga, P-Ru, Cr-Ga, Cr-Ru, Ga-Ru), which are negative where unlike neighbours are commoner than by chance. Where the atoms' sizes differ much, that shell can miss the longer bonds, and since the parameters are normalised by the overall composition they can then pass their usual bounds. An ordering's symmetry copies count as arrangements here. A random arrangement's entropy is 0.421 k per atom.
100 K: E +5.8, F +5.6, S 0.024, C 0.003, lowest 70%, α 1.00 1.00 -1.40 1.00 1.00 1.00; 100% rests on samples worth 2 independent ones
200 K: E +5.9, F +5.4, S 0.026, C 0.003, lowest 61%, α 1.00 1.00 -1.40 1.00 1.00 1.00; 100% rests on samples worth 2 independent ones
300 K: E +5.9, F +5.2, S 0.027, C 0.005, lowest 56%, α 1.00 1.00 -1.40 1.00 1.00 1.00; 100% rests on samples worth 2 independent ones
450 K: E +6.1, F +4.8, S 0.033, C 0.029, lowest 51%, α 1.00 1.00 -1.40 1.00 1.00 1.00; 100% rests on samples worth 3 independent ones
600 K: E +6.7, F +4.3, S 0.047, C 0.069, lowest 42%, α 1.00 1.00 -1.40 1.00 1.00 1.00; 100% rests on samples worth 4 independent ones
750 K: E +7.8, F +3.6, S 0.065, C 0.088, lowest 30%, α 1.00 1.00 -1.40 1.00 1.00 1.00; 100% rests on samples worth 4 independent ones
900 K: E +8.9, F +2.6, S 0.081, C 0.087, lowest 21%, α 1.00 1.00 -1.40 1.00 1.00 1.00; 100% rests on samples worth 4 independent ones
1050 K: E +10.0, F +1.5, S 0.094, C 0.080, lowest 14%, α 1.00 1.00 -1.40 1.00 1.00 1.00; 100% rests on samples worth 4 independent ones
1200 K: E +11.0, F +0.2, S 0.104, C 0.072, lowest 9.4%, α 1.00 1.00 -1.40 1.00 1.00 1.00; 100% rests on samples worth 4 independent ones
1500 K: E +12.6, F -2.6, S 0.118, C 0.058, lowest 4.7%, α 1.00 1.00 -1.40 1.00 1.00 1.00; 100% rests on samples worth 5 independent ones
1800 K: E +14.1, F -5.8, S 0.128, C 0.055, lowest 2.6%, α 0.98 1.00 -1.40 1.00 1.00 1.00; 99% rests on samples worth 7 independent ones

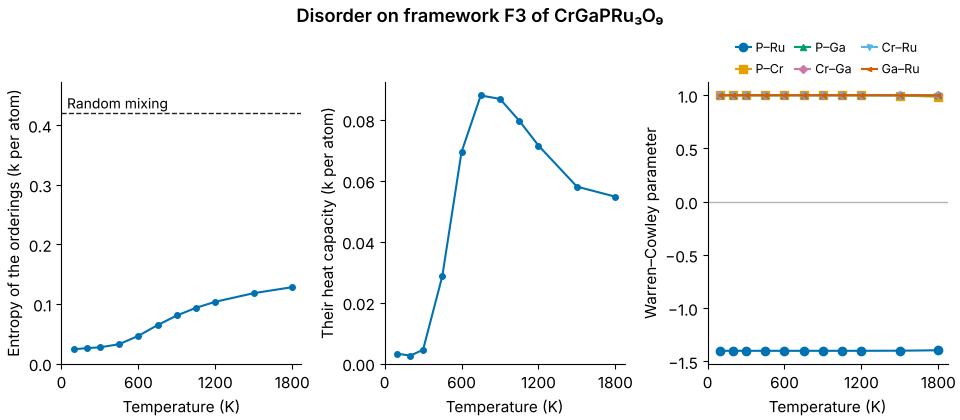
The orderings of framework F3 in equilibrium, without vibrations. Their entropy is 0.027 k per atom at 300 K and 0.081 at 900 K, against 0.421 for random mixing. A negative Warren–Cowley parameter means that unlike neighbours are commoner than by chance.

The lowest ordering of F3:
P1; a 8.187, b 9.045, c 9.053, α 87.5, β 73.9, γ 72.7
Cr 0.489 0.134 0.124
Cr 0.174 0.903 0.510
Cr 0.827 0.101 0.486
Cr 0.508 0.371 0.370
Ga 0.494 0.251 0.748
Ga 0.501 0.501 0.998
Ga 0.507 0.753 0.246
Ga 0.501 0.003 0.495
P 0.846 0.386 0.688
P 0.156 0.617 0.306
P 0.844 0.890 0.190
P 0.155 0.115 0.806
Ru 0.142 0.549 0.638
Ru 0.158 0.416 0.005
Ru 0.844 0.588 0.989
Ru 0.859 0.213 0.115
Ru 0.512 0.876 0.872
Ru 0.861 0.454 0.356
Ru 0.140 0.791 0.880
Ru 0.494 0.627 0.622
Ru 0.136 0.050 0.144
Ru 0.866 0.716 0.612
Ru 0.863 0.955 0.852
Ru 0.137 0.288 0.382
O 0.594 0.617 0.086
O 0.438 0.678 0.859
O 0.436 0.417 0.600
O 0.086 0.591 0.865
O 0.221 0.251 0.825
O 0.046 0.855 0.123
O 0.954 0.150 0.872
O 0.915 0.412 0.129
O 0.779 0.440 0.856
O 0.564 0.575 0.384
O 0.561 0.330 0.137
O 0.406 0.394 0.903
O 0.233 0.236 0.148
O 0.238 0.477 0.398
O 0.222 0.566 0.137
O 0.768 0.525 0.593
O 0.780 0.753 0.170
O 0.772 0.767 0.845
O 0.592 0.109 0.594
O 0.437 0.175 0.357
O 0.438 0.929 0.110
O 0.077 0.082 0.380
O 0.221 0.751 0.334
O 0.048 0.352 0.622
O 0.954 0.650 0.372
O 0.924 0.923 0.616
O 0.779 0.949 0.357
O 0.562 0.088 0.895
O 0.567 0.824 0.634
O 0.411 0.888 0.406
O 0.236 0.735 0.647
O 0.236 0.982 0.906
O 0.222 0.053 0.640
O 0.761 0.024 0.093
O 0.779 0.254 0.660
O 0.761 0.270 0.349
Cr has 6 O at 1.88–2.09 Å; Ga has 4 O at 1.77–2.04 Å; P has 4 O at 1.51–1.57 Å; Ru has 5 or 6 O at 1.93–2.33 Å; Ru–Ru contacts of 2.38–2.62 Å.
Volume 10.24 Å³/atom. Energy +5.8 meV/atom.

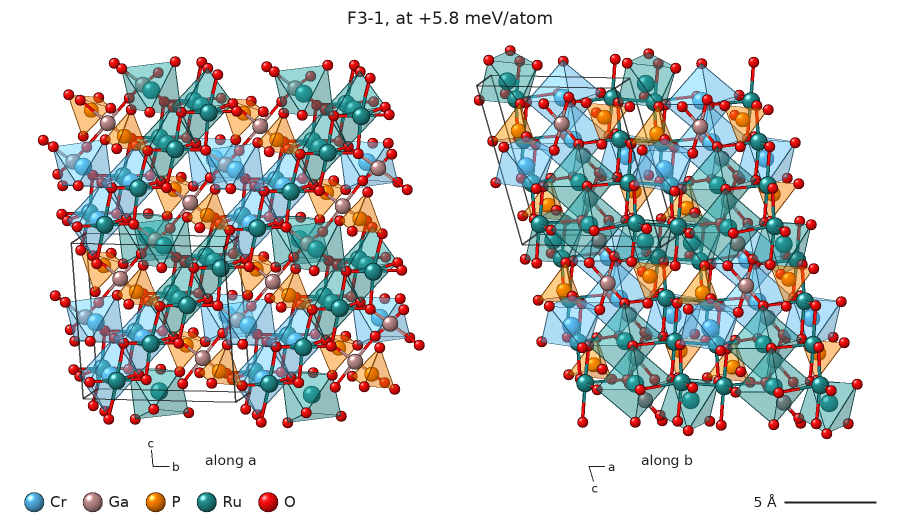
F3-1, at +5.8 meV/atom, seen along a (left) and along b (right), with its conventional cell outlined. Polyhedra are drawn round Cr, P and Ru where four to nine neighbours enclose it.

The special quasirandom structure of F3, relaxed:
P1; a 8.300, b 9.307, c 9.429, α 83.6, β 67.7, γ 70.0
Cr 0.486 0.153 0.130
Cr 0.181 0.404 0.021
Cr 0.527 0.492 0.975
Cr 0.480 0.381 0.348
Ga 0.133 0.517 0.685
Ga 0.133 0.014 0.121
Ga 0.446 0.046 0.482
Ga 0.153 0.159 0.785
P 0.150 0.623 0.297
P 0.455 0.581 0.654
P 0.874 0.765 0.680
P 0.064 0.277 0.361
Ru 0.891 0.410 0.599
Ru 0.527 0.234 0.748
Ru 0.819 0.588 0.977
Ru 0.841 0.212 0.132
Ru 0.521 0.884 0.898
Ru 0.808 0.455 0.345
Ru 0.142 0.797 0.889
Ru 0.812 0.852 0.243
Ru 0.483 0.759 0.229
Ru 0.214 0.889 0.489
Ru 0.800 0.107 0.511
Ru 0.875 0.982 0.887
O 0.532 0.680 0.029
O 0.431 0.613 0.816
O 0.408 0.438 0.627
O 0.097 0.574 0.888
O 0.260 0.246 0.873
O 0.061 0.835 0.104
O 0.922 0.163 0.913
O 0.917 0.405 0.108
O 0.777 0.473 0.830
O 0.560 0.556 0.315
O 0.566 0.341 0.133
O 0.445 0.348 0.935
O 0.217 0.270 0.196
O 0.215 0.505 0.410
O 0.246 0.553 0.134
O 0.659 0.550 0.556
O 0.748 0.730 0.142
O 0.801 0.792 0.864
O 0.555 0.085 0.599
O 0.422 0.193 0.345
O 0.388 0.968 0.124
O 0.075 0.103 0.394
O 0.202 0.764 0.314
O 0.117 0.333 0.655
O 0.939 0.657 0.347
O 0.938 0.916 0.627
O 0.868 0.973 0.351
O 0.597 0.069 0.888
O 0.690 0.791 0.667
O 0.505 0.858 0.398
O 0.295 0.715 0.628
O 0.260 0.956 0.899
O 0.230 0.030 0.623
O 0.738 0.034 0.116
O 0.788 0.239 0.669
O 0.720 0.272 0.365
Cr has 5 or 6 O at 1.83–2.23 Å, not counting any longer bonds; Ga has 3 to 5 O at 1.79–2.15 Å; P has 2 to 4 O at 1.51–1.63 Å; Ru has 3 to 6 O at 1.85–2.24 Å (uncounted ones from 2.31); P–Ru contacts of 2.25–2.37 Å; Ga–Ru contacts of 2.47 Å; Ru–Ru contacts of 2.30–2.68 Å.
Volume 10.55 Å³/atom. Energy +219.7 meV/atom.

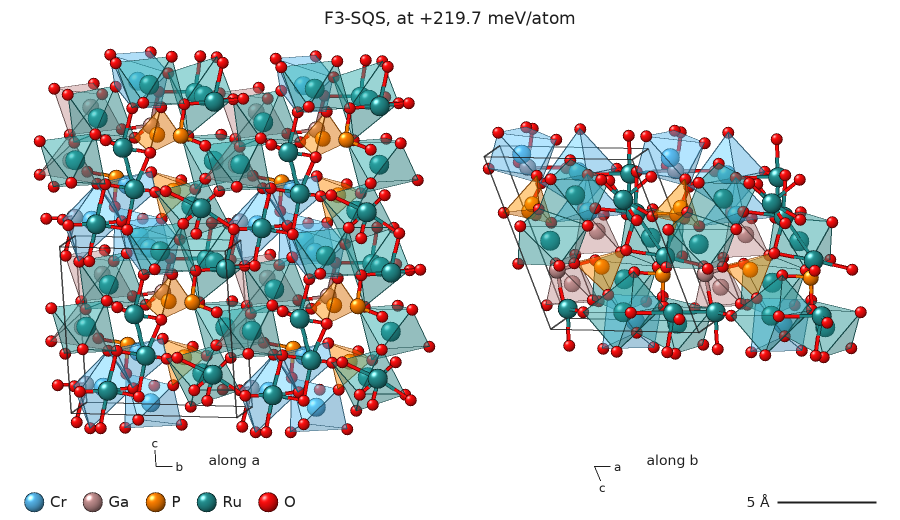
F3-SQS, at +219.7 meV/atom, seen along a (left) and along b (right), with its conventional cell outlined. Polyhedra are drawn round Cr, Ga, P and Ru where four to nine neighbours enclose it.

## Framework F4

Framework F4 was taken from state S4006. In its cell of 60 atoms, P, Cr, Ga and Ru share sites, which gives 93699005400 arrangements. With the shared sites taken as alike it has space group P1, and 2 symmetry operations map the cell on itself. 1400 distinct ones were relaxed. A lattice cluster expansion proposed most of them, by importance sampling, but every energy is the potential's own. In 587 the atoms left the framework as they relaxed.

At 300 K, kT = 0.02585 eV. For F4, the 10 largest terms g exp(−ΔE/kT), with ΔE in eV for the cell of 60 atoms above its lowest ordering, and g the number of arrangements that an ordering stands for:
2 × exp(−0.0000/0.02585) = 2
2 × exp(−0.7073/0.02585) = 2.62e-12
2 × exp(−0.8893/0.02585) = 2.302e-15
2 × exp(−0.9084/0.02585) = 1.098e-15
2 × exp(−1.1274/0.02585) = 2.299e-19
2 × exp(−1.1352/0.02585) = 1.7e-19
2 × exp(−1.1715/0.02585) = 4.175e-20
2 × exp(−1.1875/0.02585) = 2.252e-20
2 × exp(−1.1986/0.02585) = 1.463e-20
2 × exp(−1.2001/0.02585) = 1.38e-20
The other 1390 orderings add 0.
Z = 2, so F = −kT ln Z = -0.0179 eV for the cell, or -0.30 meV/atom. The mean ΔE is 0.0000 eV, so S = ln Z + ⟨ΔE⟩/kT = 0.693 + 0.000 = 0.693 k for the cell, against ln 93699005400 = 25.264 k for a random arrangement.

At 900 K, kT = 0.07756 eV. For F4, the 10 largest terms g exp(−ΔE/kT), with ΔE in eV for the cell of 60 atoms above its lowest ordering, and g the number of arrangements that an ordering stands for:
2 × exp(−0.0000/0.07756) = 2
2 × exp(−0.7073/0.07756) = 0.0002188
2 × exp(−0.8893/0.07756) = 2.096e-05
2 × exp(−0.9084/0.07756) = 1.638e-05
2 × exp(−1.1274/0.07756) = 9.725e-07
2 × exp(−1.1352/0.07756) = 8.794e-07
2 × exp(−1.1715/0.07756) = 5.507e-07
2 × exp(−1.1875/0.07756) = 4.483e-07
2 × exp(−1.1986/0.07756) = 3.882e-07
2 × exp(−1.2001/0.07756) = 3.808e-07
The other 1390 orderings add 1.226e-06.
Z = 2, so F = −kT ln Z = -0.0538 eV for the cell, or -0.90 meV/atom. The mean ΔE is 0.0001 eV, so S = ln Z + ⟨ΔE⟩/kT = 0.693 + 0.001 = 0.695 k for the cell, against ln 93699005400 = 25.264 k for a random arrangement.

For F4 against temperature: the mean energy and the free energy of the arrangements (meV/atom above the lowest state, without vibrations), their entropy and heat capacity (k per atom), the lowest ordering's share, and the Warren–Cowley parameters of nearest shared sites (P-Cr, P-Ga, P-Ru, Cr-Ga, Cr-Ru, Ga-Ru), which are negative where unlike neighbours are commoner than by chance. Where the atoms' sizes differ much, that shell can miss the longer bonds, and since the parameters are normalised by the overall composition they can then pass their usual bounds. An ordering's symmetry copies count as arrangements here. A random arrangement's entropy is 0.421 k per atom.
100 K: E +155.2, F +155.1, S 0.012, C 0.000, lowest 100%, α 1.00 -0.64 0.46 1.00 0.46 -0.64; 100% has left the framework
200 K: E +155.2, F +155.0, S 0.012, C 0.000, lowest 100%, α 1.00 -0.64 0.46 1.00 0.46 -0.64; 100% has left the framework
300 K: E +155.2, F +154.9, S 0.012, C 0.000, lowest 100%, α 1.00 -0.64 0.46 1.00 0.46 -0.64; 100% has left the framework
450 K: E +155.2, F +154.8, S 0.012, C 0.000, lowest 100%, α 1.00 -0.64 0.46 1.00 0.46 -0.64; 100% has left the framework
600 K: E +155.2, F +154.6, S 0.012, C 0.000, lowest 100%, α 1.00 -0.64 0.46 1.00 0.46 -0.64; 100% has left the framework
750 K: E +155.2, F +154.5, S 0.012, C 0.000, lowest 100%, α 1.00 -0.64 0.46 1.00 0.46 -0.64; 100% has left the framework
900 K: E +155.2, F +154.3, S 0.012, C 0.000, lowest 100%, α 1.00 -0.64 0.46 1.00 0.46 -0.64; 100% has left the framework
1050 K: E +155.3, F +154.2, S 0.012, C 0.001, lowest 100%, α 1.00 -0.64 0.46 1.00 0.46 -0.64; 100% has left the framework
1200 K: E +155.3, F +154.0, S 0.012, C 0.002, lowest 100%, α 1.00 -0.64 0.46 1.00 0.46 -0.64; 100% has left the framework
1500 K: E +155.4, F +153.7, S 0.013, C 0.008, lowest 99%, α 1.00 -0.64 0.46 1.00 0.45 -0.64; 100% has left the framework
1800 K: E +156.0, F +153.4, S 0.017, C 0.062, lowest 97%, α 1.00 -0.63 0.46 0.99 0.45 -0.63; 99% has left the framework; 1.1% rests on samples worth 3 independent ones

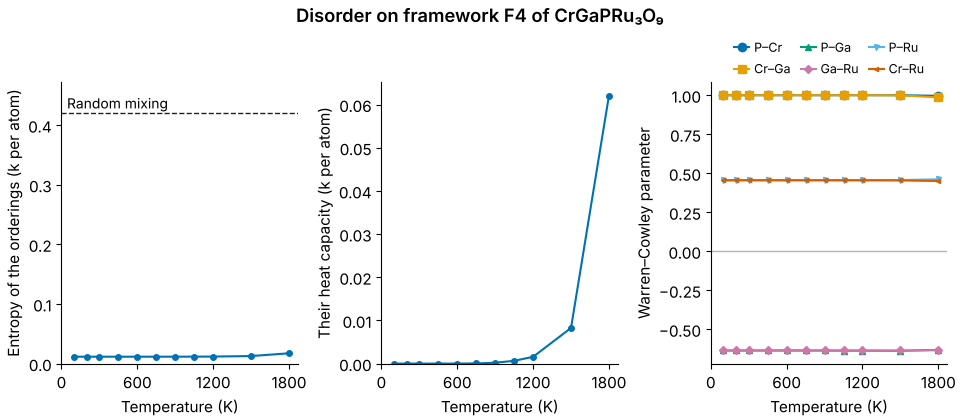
The orderings of framework F4 in equilibrium, without vibrations. Their entropy is 0.012 k per atom at 300 K and 0.012 at 900 K, against 0.421 for random mixing. A negative Warren–Cowley parameter means that unlike neighbours are commoner than by chance; up to 100% of the weight is on orderings that left the framework.

The lowest ordering of F4:
P1; a 7.052, b 8.915, c 11.564, α 102.4, β 104.1, γ 100.2
Cr 0.226 0.628 0.040
Cr 0.498 0.997 0.635
Cr 0.982 0.265 0.817
Cr 0.728 0.137 0.031
Ga 0.524 0.789 0.870
Ga 0.193 0.434 0.472
Ga 0.721 0.217 0.286
Ga 0.457 0.475 0.292
P 0.290 0.037 0.858
P 0.772 0.552 0.877
P 0.605 0.655 0.568
P 0.893 0.386 0.566
Ru 0.542 0.274 0.519
Ru 0.815 0.994 0.513
Ru 0.579 0.846 0.172
Ru 0.302 0.096 0.179
Ru 0.003 0.897 0.044
Ru 0.158 0.142 0.602
Ru 0.251 0.873 0.372
Ru 0.058 0.027 0.313
Ru 0.926 0.770 0.499
Ru 0.044 0.349 0.146
Ru 0.823 0.609 0.173
Ru 0.474 0.392 0.041
O 0.223 0.430 0.935
O 0.521 0.291 0.339
O 0.178 0.961 0.930
O 0.205 0.923 0.543
O 0.573 0.058 0.142
O 0.981 0.676 0.939
O 0.773 0.007 0.337
O 0.461 0.205 0.663
O 0.467 0.765 0.579
O 0.158 0.113 0.774
O 0.527 0.029 0.475
O 0.287 0.859 0.187
O 0.426 0.744 0.990
O 0.504 0.599 0.179
O 0.785 0.070 0.685
O 0.230 0.214 0.460
O 0.308 0.305 0.135
O 0.385 0.918 0.782
O 0.757 0.942 0.942
O 0.994 0.708 0.347
O 0.690 0.518 0.983
O 0.475 0.493 0.565
O 0.063 0.559 0.133
O 0.480 0.173 0.935
O 0.214 0.466 0.327
O 0.819 0.718 0.650
O 0.046 0.331 0.665
O 0.619 0.623 0.802
O 0.921 0.308 0.431
O 0.749 0.350 0.168
O 0.914 0.243 0.968
O 0.008 0.117 0.163
O 0.046 0.547 0.571
O 0.638 0.625 0.434
O 0.861 0.832 0.160
O 0.810 0.411 0.799
Cr has 4 to 6 O at 1.87–2.24 Å (uncounted ones from 2.24); Ga has 4 or 5 O at 1.79–2.14 Å; P has 3 or 4 O at 1.47–1.65 Å; Ru has 3 to 6 O at 1.89–2.27 Å; P–Ru contacts of 2.38 Å; Cr–Ru contacts of 2.51 Å; Ru–Ru contacts of 2.20–2.71 Å.
Volume 11.14 Å³/atom. Energy +155.2 meV/atom.

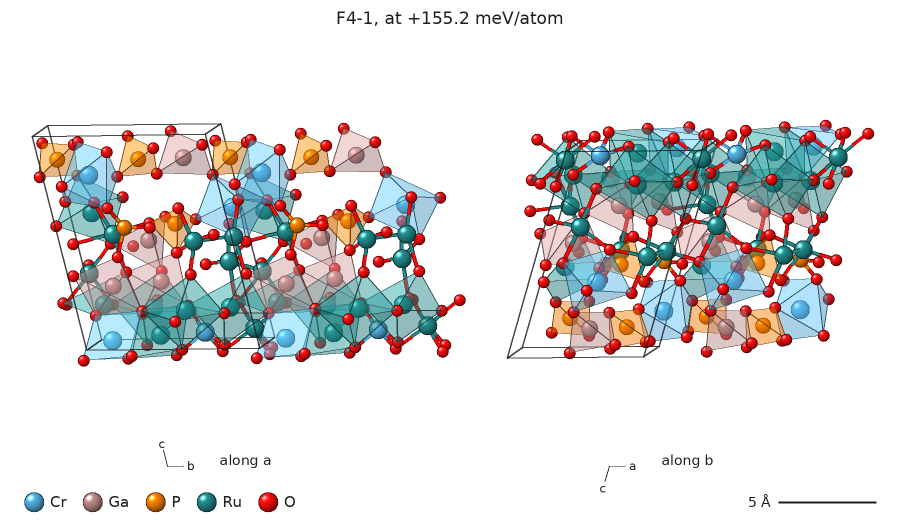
F4-1, at +155.2 meV/atom, seen along a (left) and along b (right), with its conventional cell outlined. Polyhedra are drawn round Cr, Ga, P and Ru where four to nine neighbours enclose it.

The special quasirandom structure of F4, relaxed:
P1; a 7.164, b 8.342, c 11.897, α 99.8, β 100.6, γ 96.7
Cr 0.489 0.687 0.880
Cr 0.210 0.424 0.491
Cr 0.128 0.302 0.877
Cr 0.906 0.388 0.629
Ga 0.402 0.188 0.131
Ga 0.874 0.603 0.862
Ga 0.573 0.429 0.000
Ga 0.639 0.626 0.608
P 0.226 0.799 0.069
P 0.098 0.863 0.388
P 0.059 0.404 0.132
P 0.699 0.072 0.980
Ru 0.448 0.128 0.519
Ru 0.680 0.932 0.460
Ru 0.297 0.996 0.817
Ru 0.628 0.881 0.192
Ru 0.992 0.028 0.039
Ru 0.128 0.124 0.598
Ru 0.050 0.047 0.288
Ru 0.330 0.822 0.630
Ru 0.980 0.637 0.498
Ru 0.880 0.647 0.160
Ru 0.692 0.214 0.421
Ru 0.502 0.518 0.300
O 0.363 0.459 0.898
O 0.524 0.278 0.285
O 0.242 0.146 0.972
O 0.981 0.884 0.496
O 0.607 0.074 0.094
O 0.071 0.793 0.956
O 0.793 0.031 0.332
O 0.379 0.071 0.676
O 0.366 0.597 0.591
O 0.084 0.104 0.756
O 0.306 0.879 0.463
O 0.263 0.981 0.145
O 0.414 0.759 0.037
O 0.538 0.771 0.304
O 0.602 0.855 0.600
O 0.198 0.189 0.445
O 0.289 0.406 0.157
O 0.284 0.757 0.776
O 0.566 0.931 0.886
O 0.022 0.679 0.334
O 0.736 0.612 0.984
O 0.611 0.359 0.557
O 0.161 0.697 0.149
O 0.645 0.233 0.943
O 0.314 0.487 0.382
O 0.908 0.619 0.650
O 0.850 0.147 0.562
O 0.651 0.639 0.773
O 0.941 0.395 0.454
O 0.649 0.495 0.164
O 0.016 0.398 0.000
O 0.985 0.236 0.163
O 0.174 0.362 0.640
O 0.697 0.620 0.448
O 0.882 0.895 0.146
O 0.943 0.414 0.794
Cr has 5 or 6 O at 1.74–2.19 Å, not counting any longer bonds; Ga has 4 to 6 O at 1.81–2.18 Å; P has 3 or 4 O at 1.49–1.66 Å; Ru has 4 to 6 O at 1.82–2.38 Å; P–Ru contacts of 2.11–2.19 Å; Cr–Ru contacts of 2.56 Å; Ru–Ru contacts of 2.38–2.63 Å.
Volume 11.34 Å³/atom. Energy +273.0 meV/atom.

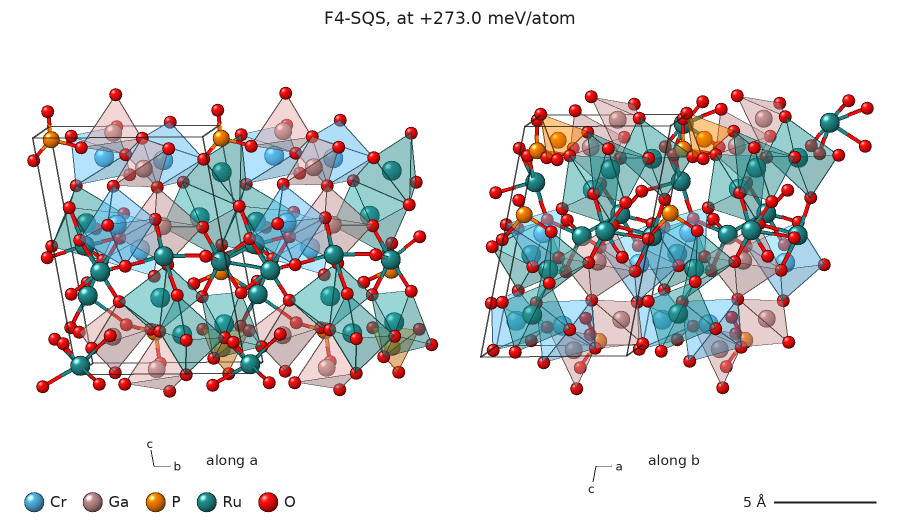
F4-SQS, at +273.0 meV/atom, seen along a (left) and along b (right), with its conventional cell outlined. Polyhedra are drawn round Cr, Ga, P and Ru where four to nine neighbours enclose it.

## Competing phases

179 phases of these elements were relaxed in the same potential. They are known or predicted structures, some with an element swapped. The lowest mixture of them with the composition CrGaPRu3O9, by shares of the atoms, with formation energies in eV per atom:
0.1667 of Cr2O3 (R-3c), -2.2819
0.4000 of GaPO4 (P3121), -2.4409
0.3500 of RuO2 (P42/mnm), -1.0406
0.0833 of Ru (P63/mmc), 0.0000
The mixture's formation energy is -1.7209 and that of the lowest state of CrGaPRu3O9 is -1.5341 eV per atom, so the crystal lies 186.8 meV/atom above the mixture at 0 K, without zero-point energy. At 0 K in this potential, CrGaPRu3O9 is unstable against decomposition into Cr2O3, GaPO4, RuO2 and Ru. A competing phase that the list lacks would raise that height.

Other phases, with the space group that each started in, its formation energy in eV per atom and its height in meV per atom above that mixture's plane, which isn't unique, as the mixture has fewer phases than elements:
Ga3PO7 (R3m) -2.354, 0
CrGaO3 (C2/c) -2.263, +3
Ga2O3 (C2/m) -2.241, +8
GaPO4 (C2221) -2.429, +12
GaPO4 (I-4) -2.428, +13
CrPO4 (Cmcm) -2.430, +24
CrGa3O6 (Pc) -2.232, +25
Ga2O3 (Pna21) -2.224, +25
Ga2O3 (R-3c) -2.224, +25
CrPO4 (Imma) -2.427, +28
CrPO4 (Pnma) -2.418, +36
Cr2O3 (Pbcn) -2.238, +44
RuO2 (Pa-3) -0.994, +46
CrPO4 (Pnma) -2.401, +53
Cr2O3 (Ia-3) -2.227, +55
Cr2O3 (R-3) -2.212, +70
Cr2P4O13 (P21/c) -2.419, +82
Cr3P4O14 (P-1) -2.411, +85
Cr7P6O24 (P-1) -2.386, +93
Cr3O5 (C2/c) -2.140, +97
CrRuO4 (P21/c) -1.491, +110
Ru (Fm-3m) 0.111, +110
GaP3O9 (Cc) -2.398, +117
CrP3O9 (P21/c) -2.403, +118
Cr4P7O24 (P-1) -2.358, +120
GaP3O9 (Cc) -2.389, +126
Cr4O7 (P-1) -2.086, +130
Cr2P3O11 (C2/c) -2.310, +144
Cr2RuO6 (P42/mnm) -1.643, +145
Cr5O9 (P-1) -2.057, +147
Cr2PO5 (Pnma) -2.305, +152
Cr6O11 (P-1) -2.040, +157
Cr2PO5 (C2/c) -2.298, +158
Cr5P4O16 (P-1) -2.331, +160
Cr2P5O16 (P2/c) -2.330, +162
Cr7O13 (P-1) -2.028, +164
Cr6P7O24 (P21/m) -2.350, +177
Cr2PO5 (P-1) -2.273, +184
Ga2PO5 (P-1) -2.250, +186
Cr2PO5 (I41/amd) -2.271, +186
P2RuO7 (P-1) -1.928, +189
Cr6O11 (P63/mmc) -2.005, +193
CrO2 (P42/mnm) -1.962, +200
CrO2 (Pnnm) -1.962, +200
CrO2 (P-421m) -1.962, +200
P3RuO9 (P-1) -2.062, +201
Cr2P2O7 (C2/c) -2.332, +204
Cr2P2O7 (C2/m) -2.328, +208
P3RuO9 (C2/c) -2.051, +211
CrP2O6 (C2/c) -2.341, +212
CrP2O7 (P21) -2.239, +214
P3RuO9 (P21/c) -2.048, +214
CrP2O6 (Pbca) -2.331, +222
Cr4P2O13 (P1) -2.090, +226
CrP2O7 (C2) -2.220, +233
CrP2O6 (C2/c) -2.319, +234
Cr3O4 (I41/amd) -2.083, +250
Cr3P2O8 (P-1) -2.274, +250
Cr3P2O8 (P212121) -2.265, +260
CrPO5 (P4/n) -2.053, +274
CrPO5 (Cc) -2.043, +284
Ru2O5 (C2/c) -0.819, +296
CrO2 (Pnma) -1.866, +296
PRuO5 (C2/c) -1.548, +298
CrP2O7 (P-1) -2.149, +304
Cr2P3O12 (R-3c) -2.057, +345
P2O5 (Pnma) -2.215, +363
Cr5O12 (Pbcn) -1.727, +364
P2O5 (Fdd2) -2.207, +371
P2O5 (P212121) -2.195, +384
CrPO5 (Pna21) -1.932, +395
Cr2O5 (Pmmn) -1.669, +407
P2O5 (R3c) -2.167, +411
Cr2O5 (Cmcm) -1.647, +429
Cr8O21 (P-1) -1.620, +438
Cr2O5 (P-1) -1.615, +461
Cr3O8 (Pnnm) -1.572, +480
Cr3O8 (C2/m) -1.558, +494
Cr3O8 (C2/m) -1.517, +536
P4O9 (R-3c) -2.112, +544
CrO3 (Ama2) -1.461, +550
CrO3 (C2/c) -1.456, +555
GaO (Imm2) -1.835, +586
CrRu5 (Cm) 0.031, +591
CrO3 (P-1) -1.417, +595
PO2 (Pnma) -2.065, +682
PO2 (C2/c) -2.016, +732
RuO4 (P-43n) -0.474, +775
RuO4 (C2/c) -0.474, +775
CrRu3 (P63/mmc) 0.050, +891
Cr2Ru5 (C2/c) 0.062, +1023
PRu2 (Pnma) -0.425, +1282
GaRu (Pm-3m) -0.344, +1296
PRu2 (P-62m) -0.387, +1320
CrGa5Ru6 (Immm) -0.301, +1347
GaRu (P-6m2) -0.291, +1350
CrGa3Ru4 (I4/mmm) -0.274, +1376
CrGaRu2 (Fm-3m) -0.207, +1454
CrPO2 (R-3m) -1.423, +1479
O2 (C2/m) 0.000, +1561
O2 (P41212) 0.000, +1561
P2Ru3 (P-3m1) -0.478, +1571
Ga3Ru2 (I4/mmm) -0.376, +1593
Ga2Ru (Fddd) -0.480, +1707
Ga2Ru (I4/mmm) -0.411, +1777
CrP2Ru3 (Pmc21) -0.458, +1810
CrRu (Pm-3m) 0.197, +1879
PRu (Pnma) -0.601, +1959
Ga3Ru (P42/mnm) -0.426, +2034
CrPRu (Pnma) -0.474, +2354
Cr2Ru (Fd-3m) 0.144, +2387
Cr3Ru (Pm-3n) 0.107, +2630
Cr3Ru (Fm-3m) 0.126, +2649
P2Ru (Pnnm) -0.681, +2733
Cr8Ru (I4/mmm) 0.036, +3026
CrGa4 (Im-3m) -0.151, +3146
CrGa3 (P42/mnm) -0.102, +3200
CrGa2 (P4/mmm) -0.077, +3231
Cr4Ga11 (P-1) -0.068, +3235
P3Ru (P-1) -0.592, +3250
Cr3Ga4 (C2/m) -0.064, +3252
Cr2Ga (I4/mmm) -0.063, +3273
CrGa (R-3m) -0.042, +3280
Ga (Cmce) 0.000, +3281
Cr3Ga (Pm-3n) -0.059, +3283
CrGa3 (I4/mmm) -0.016, +3285
Ga (I4/mmm) 0.017, +3298
Ga (Cmcm) 0.020, +3301
Ga (Cmcm) 0.021, +3302
Cr6Ga5 (P63/mmc) 0.011, +3337
Cr (Im-3m) 0.000, +3364
Cr5Ga (Cmmm) 0.029, +3379
CrGa (P4/mmm) 0.068, +3390
Cr3P (I-4) -0.330, +3474
Cr3P (I-42m) -0.321, +3482
Cr3P (P42/n) -0.313, +3490
Cr (Pm-3n) 0.131, +3495
Cr2P (Imm2) -0.388, +3562
Cr2P (Pnma) -0.376, +3573
P4Ru (P-1) -0.520, +3577
Cr2P (P-62m) -0.361, +3588
P4Ru (P21/c) -0.507, +3590
P4Ru (P21/c) -0.504, +3593
Cr12P7 (P-6) -0.407, +3604
Cr5P3 (I4/mcm) -0.414, +3609
Cr8P5 (Amm2) -0.416, +3624
Cr3P2 (Pnma) -0.437, +3630
Cr4P3 (C2/m) -0.464, +3653
Cr4P3 (Cmcm) -0.459, +3658
GaP (F-43m) -0.520, +3681
Cr5P4 (I4/m) -0.461, +3683
GaP (P63mc) -0.511, +3690
CrP (Pnma) -0.535, +3708
Cr (Cmcm) 0.366, +3730
CrP (P63/mmc) -0.501, +3742
CrP (P-6m2) -0.471, +3772
CrGa7P8 (P-42m) -0.395, +3811
CrP2 (C2/m) -0.417, +4119
CrP2 (Cmc21) -0.406, +4130
CrP2 (Pnnm) -0.307, +4228
CrP4 (C2/c) -0.325, +4445
CrP4 (Cc) -0.314, +4456
CrP4 (P-1) -0.310, +4460
CrP4 (C2/c) -0.300, +4470
P (Cmce) 0.000, +5121
P (P2/c) 0.006, +5127
P (P-1) 0.009, +5131
P (Pmna) 0.109, +5231

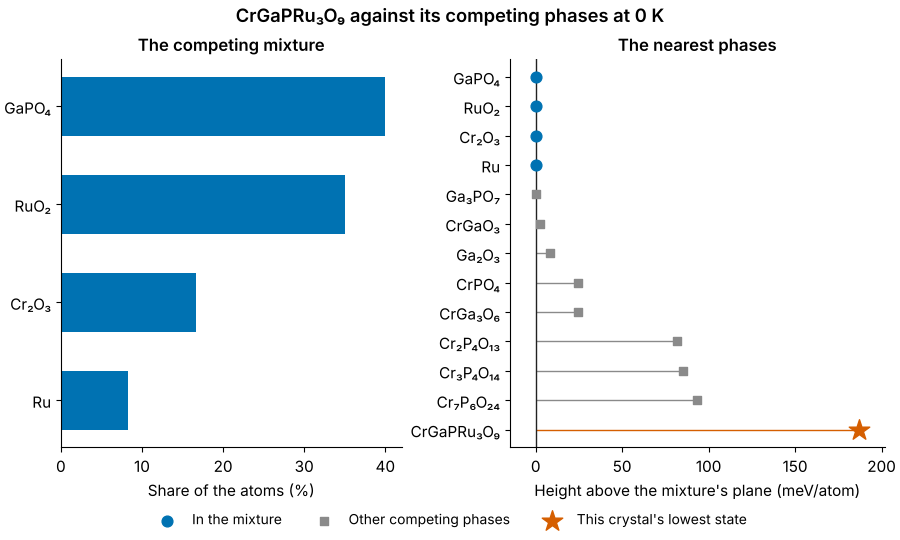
At 0 K the lowest state of CrGaPRu3O9 lies 186.8 meV/atom above the lowest mixture of the competing phases that were tried, which by shares of the atoms is 40% GaPO4, 35% RuO2, 17% Cr2O3 and 8.3% Ru. On the right, the lowest form of each nearby phase is set against a plane through the mixture's energies. With fewer phases than elements that plane isn't unique, so the other phases' heights depend on its choice.

## The polymorphs against temperature

A polymorph is one ordered structure, or one framework with all its orderings, and states of nearly the same structure count as one. Its free energy is its static energy, with the free energy of its own orderings if it has any, plus harmonic vibrations, which for a framework are interpolated between those of up to three orderings. The symmetry copies of a framework's lowest ordering don't count as entropy in it, though some may remain where its symmetry wasn't found. Polymorphs don't mix: at each temperature the crystal takes the one of lowest free energy. The harmonic estimate flatters floppy frameworks, above all when hot, and knows nothing of melting. Orderings are worked out for only a few frameworks at most, so any other polymorph has no entropy of mixing, and its free energy is an upper bound.

The polymorphs in order of free energy at 300 K, with the space group (at a tolerance of its own, so it can differ from the other tables') and the volume in Å³/atom of the lowest state, and the energy in meV per atom above the products: static, and then the free energy at 100, 300, 600 and 900 K:
F2, P1, 10.62: +188.4; +187.3, +187.9, +188.4, +188.1 (orderings of one framework; soft modes, so its free energy is rough)
F1, P-1, 9.98: +186.8; +187.7, +192.0, +199.0, +205.3 (orderings of one framework)
F3, P1, 10.24: +192.7; +191.7, +192.8, +194.0, +194.7 (orderings of one framework)
S32, P-1, 9.97: +192.9; +193.0, +197.0, +203.5, +209.7
S33, P1, 9.97: +192.9; +193.2, +197.3, +203.9, +210.3
S34, P1, 10.01: +192.9; +193.4, +197.5, +203.6, +203.6 (vibrations borrowed from the most alike state; soft modes, so its free energy is rough)
S38, P-1, 9.97: +193.2; +193.5, +197.7, +204.3, +210.7
S67, P1, 9.96: +195.4; +195.4, +199.4, +205.8, +211.9
S70, P1, 9.98: +195.5; +196.1, +200.2, +206.9, +212.4 (vibrations borrowed from the most alike state)
S83, P1, 9.98: +196.4; +196.5, +200.6, +207.1, +213.3
S79, P1, 10.01: +196.1; +196.6, +200.7, +207.4, +213.9
S90, P1, 10.00: +196.7; +197.2, +201.2, +208.0, +214.4
S383, P-1, 10.62: +206.7; +205.1, +206.0, +206.9, +207.5 (soft modes, so its free energy is rough)
S429, P1, 10.44: +207.7; +206.4, +207.9, +209.6, +211.1 (soft modes, so its free energy is rough)
S574, P1, 10.62: +211.0; +209.1, +210.1, +210.9, +211.4 (vibrations borrowed from the most alike state; soft modes, so its free energy is rough)

Would CrGaPRu3O9 split into other compounds? At each temperature in K, its lowest polymorph, that polymorph's free energy in meV per atom above the products', so that it splits where this is positive, and the reaction:
0 (static): S1, +186.8; 4 CrGaPRu3O9 → 2 Cr2O3 + 4 GaPO4 + 7 RuO2 + 5 Ru
100: F2, +187.3; 4 CrGaPRu3O9 → 2 Cr2O3 + 4 GaPO4 + 7 RuO2 + 5 Ru
200: F2, +187.6; 4 CrGaPRu3O9 → 2 Cr2O3 + 4 GaPO4 + 7 RuO2 + 5 Ru
300: F2, +187.9; 4 CrGaPRu3O9 → 2 Cr2O3 + 4 GaPO4 + 7 RuO2 + 5 Ru
450: F2, +188.3; 4 CrGaPRu3O9 → 2 Cr2O3 + 4 GaPO4 + 7 RuO2 + 5 Ru
600: F2, +188.4; 4 CrGaPRu3O9 → 2 Cr2O3 + 4 GaPO4 + 7 RuO2 + 5 Ru
750: F2, +188.3; 4 CrGaPRu3O9 → 2 Cr2O3 + 4 GaPO4 + 7 RuO2 + 5 Ru
900: F2, +188.1; 4 CrGaPRu3O9 → 2 Cr2O3 + 4 GaPO4 + 7 RuO2 + 5 Ru

In this potential, at 100, 200, 300, 450, 600, 750 and 900 K CrGaPRu3O9 is unstable, and would split into Cr2O3, GaPO4, Ru and RuO2. The products are the lowest mixture of the competing phases at each temperature, as ordered harmonic solids or ideal gases at 1 bar. There are no liquids, so a temperature at which a gas appears is rough. They form no solid solutions, which flatters a hot crystal. Nothing here says how fast it would split.

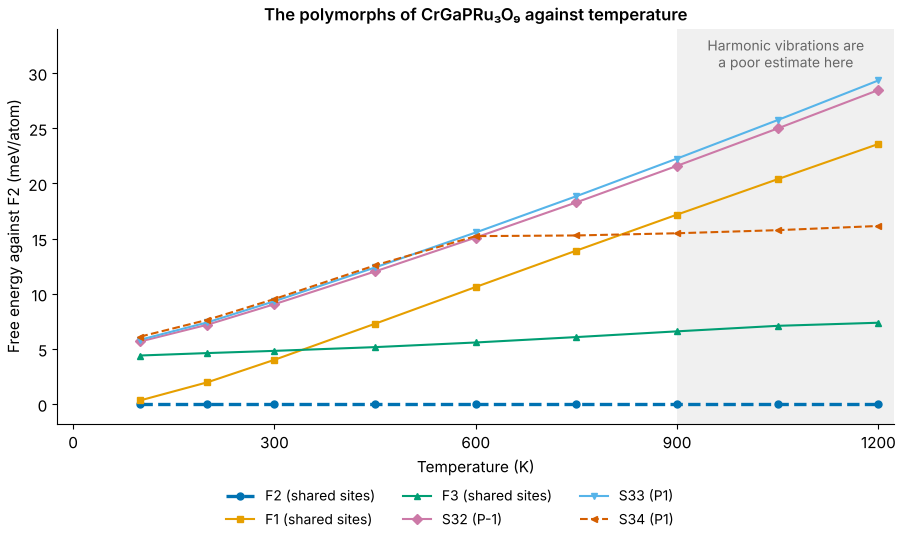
The free energies of the 6 polymorphs that come nearest to the lowest at some temperature up to 900 K, each with harmonic vibrations and any orderings of its own. The lowest is F2 from 100 to 900 K. The next is F1 at 300 K, 4.0 meV/atom higher, and F3 at 900 K, 6.6 meV/atom higher. Dashed lines are rough: F2 and S34 owe much to soft modes, where the harmonic estimate is poor, and S34 has a like state's vibrations.

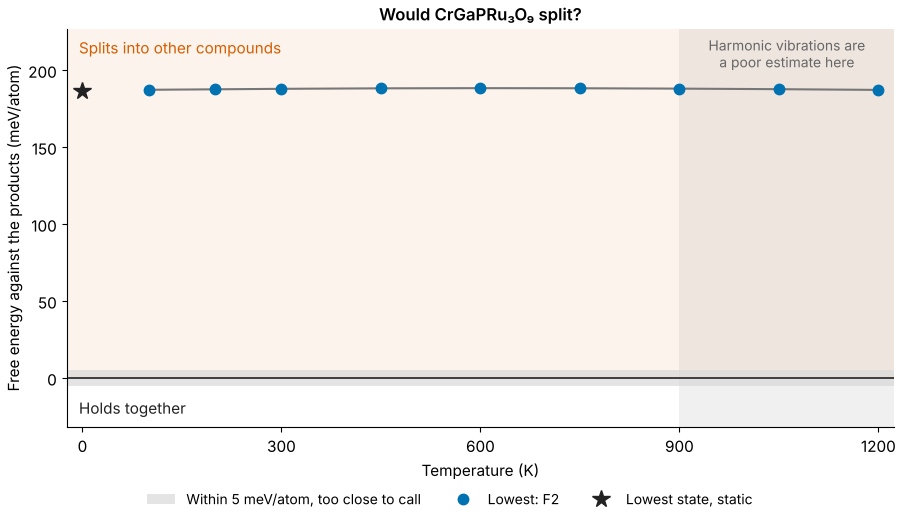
The free energy of the lowest polymorph against the lowest products at each temperature, in the learned potential with harmonic vibrations on both sides. It lies at +187.9 meV/atom at 300 K and +188.1 at 900 K. F2 owes much to soft modes, where the harmonic estimate is poor. The products are Cr2O3, GaPO4, Ru and RuO2 at 300 K, and the same at 900 K. They form no solid solutions, and nothing is allowed to melt.
